# Powder patterns and thermal motion: K2Ca2Ge3F18, polymorph F3-1

DFT here is VASP in r²SCAN+rVV10.

The nominal charges in K2Ca2Ge3F18 are K +1, Ca +2, Ge +4 and F -1.

The phonons here are calculated in the learned interatomic potential that was used for the structure search.

A powder pattern is how a laboratory would recognise the phase. The lines' places follow from the cell by Bragg's law, λ = 2d sin θ, and their strengths from the structure factor F = Σ f·exp(−2π² g·U·g)·exp(2πi g·r), summed over the atoms. Here g is the reciprocal vector of length 1/d, r an atom's place, U its tensor of mean square displacements, and f its scattering strength. For X-rays f starts at the atomic number and falls with sin θ/λ, and for neutrons it's a fixed length, which doesn't grow with the atomic number. Both come from standard tables for neutral, natural atoms. The wavelength is set to λ = 1.5406 Å (copper Kα₁) throughout.

Polymorph F3-1's values are those of ordering F3-1 (P2_1/c, 50 atoms) alone. It stands for 100% of the weight at 300 K, which is its own and that of any other orderings that weren't calculated and are assigned to it. It is periodic, so disorder among the sites isn't included.

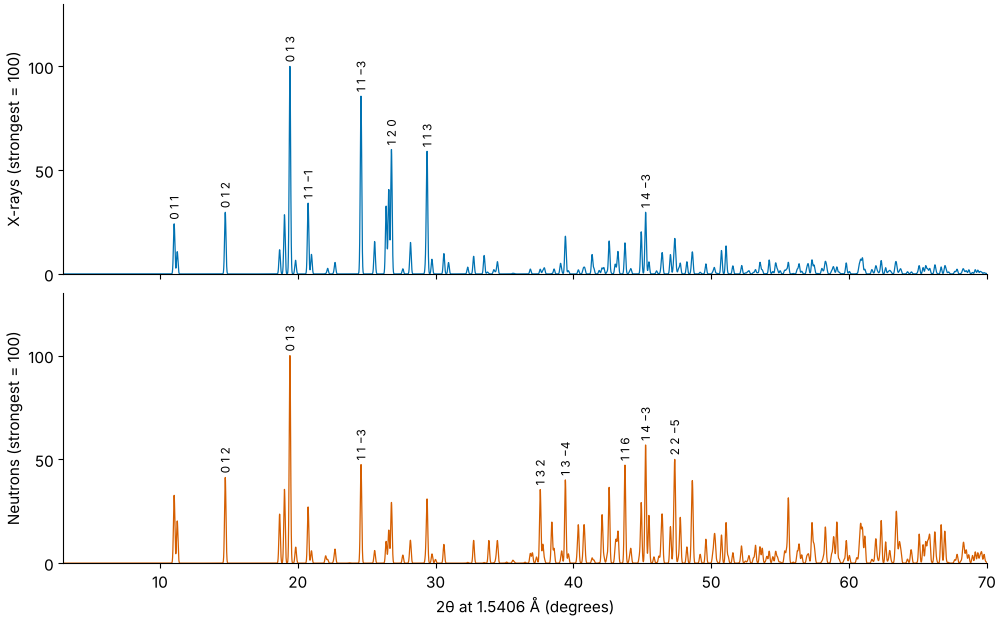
The calculated powder pattern of F3-1, for X-rays (top) and neutrons (bottom). Lines are given a full width of 0.12°, and some strong peaks are labelled, in the conventional cell of F3-1, by the reflection that adds the most at their top.

## Polymorph F3-1

DFT's static cell, in P2_1/c, has a = 4.833, b = 9.216 and c = 15.899 Å, with α = 90.0°, β = 101.8° and γ = 90.0°. The thermal strain comes from the learned potential's phonons in twelve strained cells. To first order it is the elastic compliance times Σ E·γ/V, where E is a mode's energy with its zero-point part, γ its Grüneisen tensor and V the volume. At 300 K that gives 0.17%, 1.08% and 0.80% along a, b and c. The cell then has a = 4.841, b = 9.316 and c = 16.025 Å, with α = 90.0°, β = 101.5° and γ = 90.0°, which is 2.2% larger in volume. The fractional coordinates are left as DFT's.

### Thermal motion

An atom of mass m has U = Σ E·e·e*/(m·ω²), averaged over the mesh's wave vectors and summed over the branches, where E is a mode's energy with its zero-point part and e the atom's part of its eigenvector. These come from the learned potential's harmonic phonons, on a mesh of 12×6×4. A finite mesh misses a little of the longest waves' motion. At 300 K the distinct sites have the following, in Å², with B = 8π²U for the mean.

| Element and Wyckoff letter | x | y | z | Least U | Middle | Greatest | Mean U | B |
| --- | --- | --- | --- | --- | --- | --- | --- | --- |
| F e | 0.3255 | 0.9856 | 0.7185 | 0.0084 | 0.0231 | 0.0288 | 0.0201 | 1.59 |
| F e | 0.3098 | 0.8314 | 0.4944 | 0.0095 | 0.0182 | 0.0194 | 0.0157 | 1.24 |
| F e | 0.8811 | 0.8815 | 0.8986 | 0.0104 | 0.0173 | 0.0188 | 0.0155 | 1.22 |
| F e | 0.7209 | 0.5470 | 0.1012 | 0.0090 | 0.0150 | 0.0184 | 0.0142 | 1.12 |
| F e | 0.2624 | 0.3011 | 0.7524 | 0.0101 | 0.0129 | 0.0272 | 0.0167 | 1.32 |
| F e | 0.7524 | 0.5868 | 0.9471 | 0.0078 | 0.0182 | 0.0244 | 0.0168 | 1.33 |
| F e | 0.1652 | 0.5712 | 0.7234 | 0.0086 | 0.0197 | 0.0248 | 0.0177 | 1.40 |
| F e | 0.5043 | 0.5698 | 0.6216 | 0.0110 | 0.0248 | 0.0323 | 0.0227 | 1.79 |
| F e | 0.3759 | 0.8014 | 0.8405 | 0.0084 | 0.0238 | 0.0368 | 0.0230 | 1.82 |
| K e | 0.0661 | 0.3106 | 0.4282 | 0.0145 | 0.0229 | 0.0354 | 0.0243 | 1.92 |
| Ca e | 0.0093 | 0.8479 | 0.3449 | 0.0080 | 0.0086 | 0.0106 | 0.0091 | 0.72 |
| Ge d | 0.4999 | 0.4992 | 0.9996 | 0.0067 | 0.0071 | 0.0113 | 0.0084 | 0.66 |
| Ge e | 0.4021 | 0.0607 | 0.1913 | 0.0078 | 0.0083 | 0.0127 | 0.0096 | 0.76 |

| T (K) | Mean U of F | Mean U of K | Mean U of Ca | Mean U of Ge |
| --- | --- | --- | --- | --- |
| 0 | 0.0044 | 0.0045 | 0.0023 | 0.0015 |
| 100 | 0.0074 | 0.0090 | 0.0038 | 0.0034 |
| 200 | 0.0125 | 0.0165 | 0.0063 | 0.0063 |
| 300 | 0.0181 | 0.0243 | 0.0091 | 0.0092 |
| 400 | 0.0237 | 0.0322 | 0.0120 | 0.0122 |
| 600 | 0.0351 | 0.0481 | 0.0177 | 0.0181 |
| 900 | 0.0524 | 0.0720 | 0.0264 | 0.0271 |

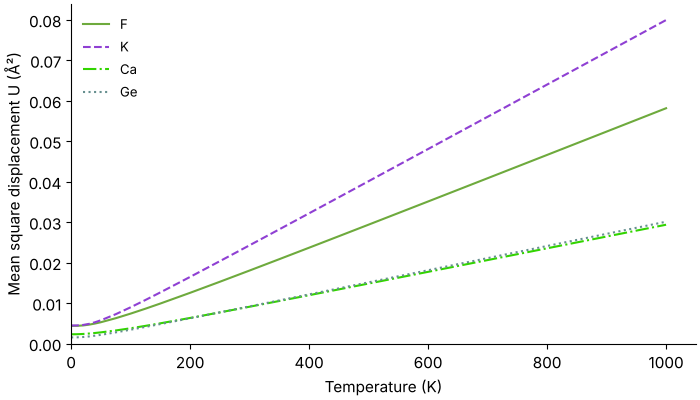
The harmonic mean square displacement along one direction in F3-1, averaged over directions and over each element's atoms. What remains at 0 K is zero-point motion.

### The strongest X-ray line, worked through

For 0 1 3, d = 4.5640 Å, so 2θ = 19.43° and sin θ/λ = 0.1096 per Å. Each element's sum is over its atoms in the calculated cell of 50, and holds their phases and thermal factors.

| Element | f (electrons) | Sum, real part | Imaginary part |
| --- | --- | --- | --- |
| F | 8.18 | −6.425 | 0.793 |
| K | 16.45 | 0.336 | −0.047 |
| Ca | 17.00 | 2.222 | −0.270 |
| Ge | 29.17 | −5.227 | 0.645 |

Adding f times each sum gives |F| = 162.9 electrons. The line's strength is |F|² times the number of equivalent reflections, 4, times the Lorentz and polarisation factor (1 + cos²2θ)/(sin²θ·cos θ) = 67.3. Neutrons have the same form without the factor 1 + cos²2θ.

### Lines

From 2θ = 3.1° to 70°, 224 distinct reflections reach 1% of the strongest for X-rays or for neutrons. These are the 150 strongest. Reflections that overlap are listed apart.

| h k l | d (Å) | 2θ (°) | Equivalents | X-ray F (electrons) | X-ray strength (strongest = 100) | Neutron F (fm) | Neutron strength (strongest = 100) |
| --- | --- | --- | --- | --- | --- | --- | --- |
| 0 1 1 | 8.0123 | 11.03 | 4 | 44.9 | 24.1 | 22.2 | 32.7 |
| 0 0 2 | 7.8529 | 11.26 | 2 | 43.2 | 10.7 | 25.3 | 20.3 |
| 0 1 2 | 6.0042 | 14.74 | 4 | 66.9 | 29.7 | 33.3 | 41.3 |
| 1 0 0 | 4.7445 | 18.69 | 2 | 75.6 | 11.7 | 45.0 | 23.6 |
| 0 2 0 | 4.6578 | 19.04 | 2 | 120.5 | 28.5 | 56.2 | 35.5 |
| 0 1 3 | 4.5640 | 19.43 | 4 | 162.9 | 100.0 | 67.9 | 100.0 |
| 1 0 −2 | 4.4729 | 19.83 | 2 | 53.0 | 5.1 | 17.7 | 3.2 |
| 0 2 1 | 4.4656 | 19.87 | 4 | 22.1 | 1.8 | 15.3 | 4.9 |
| 1 1 −1 | 4.2768 | 20.75 | 4 | 101.8 | 34.1 | 37.7 | 27.1 |
| 1 1 0 | 4.2278 | 21.00 | 4 | 54.2 | 9.4 | 17.9 | 6.0 |
| 1 1 −2 | 4.0322 | 22.03 | 4 | 8.2 | 0.2 | 14.4 | 3.5 |
| 1 1 1 | 3.9124 | 22.71 | 4 | 44.5 | 5.4 | 20.1 | 6.4 |
| 0 1 4 | 3.6182 | 24.58 | 4 | 115.6 | 30.9 | 24.2 | 8.1 |
| 1 1 −3 | 3.6168 | 24.59 | 4 | 154.5 | 55.1 | 53.7 | 39.6 |
| 0 2 3 | 3.4799 | 25.58 | 4 | 83.6 | 14.9 | 21.0 | 5.6 |
| 1 0 −4 | 3.3715 | 26.41 | 2 | 181.3 | 32.6 | 41.8 | 10.5 |
| 1 2 −1 | 3.3475 | 26.61 | 4 | 144.1 | 40.6 | 36.7 | 15.9 |
| 1 2 0 | 3.3238 | 26.80 | 4 | 176.4 | 59.9 | 50.1 | 29.2 |
| 1 2 −2 | 3.2262 | 27.63 | 4 | 37.0 | 2.5 | 18.8 | 3.9 |
| 1 2 1 | 3.1639 | 28.18 | 4 | 93.1 | 15.0 | 30.6 | 9.9 |
| 0 3 1 | 3.0463 | 29.29 | 4 | 59.5 | 5.6 | 19.5 | 3.7 |
| 1 1 3 | 3.0371 | 29.39 | 4 | 191.2 | 57.9 | 55.6 | 30.2 |
| 0 2 4 | 3.0021 | 29.74 | 4 | 58.3 | 5.2 | 5.0 | 0.2 |
| 1 2 −3 | 3.0013 | 29.74 | 4 | 34.7 | 1.9 | 21.0 | 4.2 |
| 1 2 2 | 2.9187 | 30.61 | 4 | 82.3 | 9.8 | 31.6 | 9.0 |
| 0 3 2 | 2.8877 | 30.94 | 4 | 62.3 | 5.5 | 1.5 | 0.0 |
| 1 2 −4 | 2.7311 | 32.76 | 4 | 82.3 | 8.5 | 37.1 | 10.9 |
| 0 3 3 | 2.6708 | 33.53 | 4 | 86.4 | 8.9 | 6.2 | 0.3 |
| 1 2 3 | 2.6446 | 33.87 | 4 | 11.7 | 0.2 | 38.1 | 10.9 |
| 1 3 0 | 2.5982 | 34.49 | 4 | 71.9 | 5.8 | 37.6 | 10.2 |
| 1 1 −6 | 2.4259 | 37.03 | 4 | 0.9 | 0.0 | 27.8 | 4.9 |
| 1 3 2 | 2.3904 | 37.60 | 4 | 49.6 | 2.3 | 75.7 | 35.5 |
| 1 2 4 | 2.3790 | 37.78 | 4 | 40.2 | 1.5 | 38.2 | 8.9 |
| 2 1 −1 | 2.3401 | 38.44 | 4 | 12.9 | 0.1 | 57.6 | 19.7 |
| 2 1 −2 | 2.3305 | 38.60 | 4 | 51.1 | 2.3 | 29.3 | 5.1 |
| 0 4 1 | 2.3037 | 39.07 | 4 | 75.5 | 4.9 | 11.0 | 0.7 |
| 2 1 0 | 2.2989 | 39.15 | 4 | 33.8 | 1.0 | 31.6 | 5.7 |
| 1 3 −4 | 2.2841 | 39.42 | 4 | 139.6 | 16.3 | 83.3 | 39.4 |
| 2 1 −3 | 2.2719 | 39.64 | 4 | 43.3 | 1.5 | 28.2 | 4.5 |
| 2 0 −4 | 2.2365 | 40.29 | 2 | 3.1 | 0.0 | 37.8 | 3.9 |
| 0 4 2 | 2.2328 | 40.36 | 4 | 10.5 | 0.1 | 24.9 | 3.4 |
| 1 3 3 | 2.2327 | 40.36 | 4 | 48.8 | 1.9 | 49.8 | 13.5 |
| 1 2 −6 | 2.2114 | 40.77 | 4 | 38.6 | 1.2 | 50.9 | 13.8 |
| 0 3 5 | 2.2083 | 40.83 | 4 | 53.7 | 2.2 | 33.8 | 6.1 |
| 0 1 7 | 2.1813 | 41.36 | 4 | 111.1 | 9.3 | 21.9 | 2.5 |
| 2 2 −1 | 2.1458 | 42.08 | 4 | 62.2 | 2.8 | 38.1 | 7.3 |
| 1 1 −7 | 2.1453 | 42.09 | 4 | 6.7 | 0.0 | 56.3 | 16.0 |
| 0 4 3 | 2.1279 | 42.45 | 4 | 36.4 | 0.9 | 25.7 | 3.3 |
| 1 0 6 | 2.1208 | 42.60 | 2 | 209.0 | 15.3 | 121.3 | 36.4 |
| 2 1 2 | 2.1001 | 43.04 | 4 | 81.1 | 4.5 | 35.3 | 6.1 |
| 1 4 −1 | 2.0965 | 43.11 | 4 | 28.7 | 0.6 | 42.6 | 8.8 |
| 1 4 0 | 2.0906 | 43.24 | 4 | 114.1 | 8.8 | 55.8 | 15.0 |
| 1 1 6 | 2.0679 | 43.74 | 4 | 143.3 | 13.6 | 97.5 | 44.9 |
| 1 4 1 | 2.0490 | 44.16 | 4 | 53.1 | 1.8 | 35.0 | 5.7 |
| 0 2 7 | 2.0214 | 44.80 | 4 | 9.6 | 0.1 | 27.3 | 3.4 |
| 2 2 −4 | 2.0161 | 44.92 | 4 | 180.4 | 20.3 | 80.2 | 29.0 |
| 0 4 4 | 2.0031 | 45.23 | 4 | 85.9 | 4.5 | 39.5 | 6.9 |
| 1 4 −3 | 2.0028 | 45.24 | 4 | 187.1 | 21.5 | 99.0 | 43.6 |
| 0 3 6 | 2.0014 | 45.27 | 4 | 86.7 | 4.6 | 42.1 | 7.9 |
| 1 2 −7 | 1.9926 | 45.48 | 4 | 98.0 | 5.8 | 72.2 | 23.0 |
| 1 0 −8 | 1.9565 | 46.37 | 2 | 67.8 | 1.3 | 58.5 | 7.3 |
| 1 3 −6 | 1.9533 | 46.45 | 4 | 126.7 | 9.3 | 69.0 | 20.3 |
| 1 2 6 | 1.9301 | 47.04 | 4 | 128.8 | 9.3 | 65.0 | 17.6 |
| 0 1 8 | 1.9210 | 47.28 | 4 | 85.6 | 4.1 | 52.8 | 11.5 |
| 2 2 −5 | 1.9179 | 47.36 | 4 | 162.2 | 14.6 | 102.6 | 43.3 |
| 1 4 −4 | 1.9162 | 47.41 | 4 | 44.2 | 1.1 | 28.6 | 3.4 |
| 1 3 5 | 1.9030 | 47.75 | 4 | 88.7 | 4.3 | 65.2 | 17.2 |
| 2 3 −2 | 1.9024 | 47.77 | 4 | 40.6 | 0.9 | 34.9 | 4.9 |
| 2 3 0 | 1.8851 | 48.24 | 4 | 103.1 | 5.6 | 44.2 | 7.8 |
| 2 0 4 | 1.8726 | 48.58 | 2 | 114.6 | 3.4 | 84.5 | 14.1 |
| 2 3 −3 | 1.8702 | 48.65 | 4 | 126.6 | 8.3 | 88.3 | 30.7 |
| 2 1 4 | 1.8358 | 49.62 | 4 | 98.1 | 4.8 | 55.0 | 11.5 |
| 0 3 7 | 1.8186 | 50.12 | 4 | 40.9 | 0.8 | 32.8 | 4.0 |
| 1 4 −5 | 1.8152 | 50.22 | 4 | 70.9 | 2.4 | 48.1 | 8.6 |
| 0 5 2 | 1.8128 | 50.29 | 4 | 28.7 | 0.4 | 46.1 | 7.9 |
| 1 3 −7 | 1.7976 | 50.75 | 4 | 154.6 | 11.3 | 60.8 | 13.6 |
| 2 1 −7 | 1.7867 | 51.08 | 4 | 170.2 | 13.5 | 73.3 | 19.5 |
| 1 4 4 | 1.7818 | 51.23 | 4 | 18.2 | 0.2 | 30.2 | 3.3 |
| 2 3 2 | 1.7707 | 51.57 | 4 | 92.4 | 3.9 | 37.6 | 5.0 |
| 1 3 6 | 1.7513 | 52.19 | 4 | 51.9 | 1.2 | 42.6 | 6.4 |
| 1 2 7 | 1.7502 | 52.22 | 4 | 83.2 | 3.1 | 25.8 | 2.3 |
| 1 5 0 | 1.7342 | 52.74 | 4 | 58.4 | 1.5 | 32.1 | 3.6 |
| 1 5 −2 | 1.7199 | 53.22 | 4 | 70.1 | 2.1 | 50.2 | 8.6 |
| 1 5 1 | 1.7103 | 53.54 | 4 | 111.9 | 5.2 | 48.4 | 7.9 |
| 2 1 5 | 1.7054 | 53.70 | 4 | 66.0 | 1.8 | 46.3 | 7.2 |
| 2 2 −7 | 1.6956 | 54.04 | 4 | 17.0 | 0.1 | 31.1 | 3.2 |
| 2 3 3 | 1.6907 | 54.21 | 4 | 128.6 | 6.7 | 41.8 | 5.8 |
| 2 4 −1 | 1.6773 | 54.68 | 4 | 114.3 | 5.2 | 41.5 | 5.6 |
| 2 3 −6 | 1.6588 | 55.34 | 4 | 65.0 | 1.6 | 34.2 | 3.7 |
| 1 3 −8 | 1.6553 | 55.47 | 4 | 73.5 | 2.1 | 42.9 | 5.8 |
| 2 4 −3 | 1.6516 | 55.60 | 4 | 120.1 | 5.5 | 99.5 | 31.3 |
| 0 2 9 | 1.6342 | 56.25 | 4 | 76.7 | 2.2 | 42.3 | 5.5 |
| 1 5 −4 | 1.6307 | 56.38 | 4 | 113.7 | 4.8 | 53.3 | 8.8 |
| 2 2 5 | 1.6256 | 56.57 | 4 | 59.6 | 1.3 | 36.0 | 4.0 |
| 0 4 7 | 1.6158 | 56.94 | 4 | 82.4 | 2.5 | 31.8 | 3.1 |
| 2 4 −4 | 1.6131 | 57.05 | 4 | 70.5 | 1.8 | 32.6 | 3.2 |
| 2 0 6 | 1.6063 | 57.31 | 2 | 192.8 | 6.7 | 112.2 | 19.0 |
| 2 3 4 | 1.6036 | 57.42 | 4 | 50.3 | 0.9 | 38.5 | 4.5 |
| 0 5 5 | 1.6025 | 57.46 | 4 | 93.4 | 3.1 | 37.9 | 4.3 |
| 1 4 −7 | 1.6010 | 57.52 | 4 | 50.4 | 0.9 | 32.5 | 3.2 |
| 2 4 2 | 1.5819 | 58.28 | 4 | 89.6 | 2.8 | 63.8 | 11.9 |
| 3 1 −3 | 1.5814 | 58.30 | 4 | 33.2 | 0.4 | 37.5 | 4.1 |
| 3 0 −4 | 1.5797 | 58.37 | 2 | 141.4 | 3.4 | 24.9 | 0.9 |
| 1 5 −5 | 1.5671 | 58.89 | 4 | 70.7 | 1.7 | 56.7 | 9.3 |
| 1 1 −10 | 1.5655 | 58.95 | 4 | 43.4 | 0.6 | 36.1 | 3.8 |
| 2 4 −5 | 1.5615 | 59.12 | 4 | 99.6 | 3.3 | 82.9 | 19.8 |
| 0 6 1 | 1.5451 | 59.81 | 4 | 86.3 | 2.4 | 53.9 | 8.2 |
| 2 1 −9 | 1.5400 | 60.03 | 4 | 60.5 | 1.2 | 36.2 | 3.7 |
| 3 1 1 | 1.5226 | 60.79 | 4 | 55.1 | 1.0 | 45.8 | 5.8 |
| 1 1 9 | 1.5210 | 60.86 | 4 | 122.6 | 4.7 | 69.3 | 13.2 |
| 2 2 6 | 1.5185 | 60.96 | 4 | 107.5 | 3.6 | 55.7 | 8.5 |
| 0 5 6 | 1.5179 | 60.99 | 4 | 97.4 | 3.0 | 50.7 | 7.1 |
| 2 3 5 | 1.5144 | 61.15 | 4 | 85.0 | 2.2 | 68.8 | 12.9 |
| 3 2 0 | 1.4975 | 61.91 | 4 | 62.0 | 1.2 | 38.7 | 4.0 |
| 1 5 −6 | 1.4966 | 61.96 | 4 | 78.7 | 1.9 | 49.9 | 6.7 |
| 0 6 3 | 1.4885 | 62.33 | 4 | 62.1 | 1.1 | 37.5 | 3.7 |
| 0 2 10 | 1.4883 | 62.34 | 4 | 132.8 | 5.2 | 78.7 | 16.4 |
| 2 3 −8 | 1.4815 | 62.66 | 4 | 100.5 | 3.0 | 62.3 | 10.2 |
| 3 1 2 | 1.4752 | 62.96 | 4 | 53.1 | 0.8 | 44.9 | 5.3 |
| 1 6 −2 | 1.4668 | 63.36 | 4 | 103.5 | 3.1 | 46.9 | 5.7 |
| 2 5 0 | 1.4653 | 63.43 | 4 | 102.8 | 3.0 | 66.6 | 11.5 |
| 3 2 1 | 1.4650 | 63.45 | 4 | 66.3 | 1.3 | 64.2 | 10.7 |
| 1 2 9 | 1.4636 | 63.51 | 4 | 43.5 | 0.5 | 35.0 | 3.2 |
| 1 6 1 | 1.4608 | 63.65 | 4 | 56.9 | 0.9 | 56.9 | 8.3 |
| 2 4 4 | 1.4593 | 63.72 | 4 | 67.9 | 1.3 | 35.3 | 3.2 |
| 2 5 −3 | 1.4582 | 63.78 | 4 | 71.1 | 1.4 | 39.5 | 4.0 |
| 0 6 4 | 1.4438 | 64.49 | 4 | 34.8 | 0.3 | 39.8 | 4.0 |
| 2 5 1 | 1.4426 | 64.55 | 4 | 52.5 | 0.8 | 35.3 | 3.1 |
| 3 3 −2 | 1.4318 | 65.09 | 4 | 104.8 | 3.0 | 62.0 | 9.6 |
| 1 1 −11 | 1.4317 | 65.10 | 4 | 52.8 | 0.8 | 41.8 | 4.4 |
| 3 3 −1 | 1.4263 | 65.38 | 4 | 104.0 | 2.9 | 56.2 | 7.8 |
| 3 2 2 | 1.4226 | 65.57 | 4 | 120.8 | 3.9 | 63.8 | 10.1 |
| 3 1 3 | 1.4202 | 65.69 | 4 | 92.9 | 2.3 | 46.5 | 5.3 |
| 3 2 −6 | 1.4200 | 65.70 | 4 | 15.9 | 0.1 | 36.3 | 3.2 |
| 2 2 7 | 1.4184 | 65.78 | 4 | 48.0 | 0.6 | 52.9 | 6.9 |
| 3 1 −7 | 1.4169 | 65.86 | 4 | 96.5 | 2.5 | 67.4 | 11.1 |
| 1 6 −4 | 1.4103 | 66.21 | 4 | 72.7 | 1.4 | 61.4 | 9.2 |
| 1 0 10 | 1.4099 | 66.24 | 2 | 132.3 | 2.3 | 64.5 | 5.1 |
| 0 3 10 | 1.4015 | 66.68 | 4 | 77.7 | 1.5 | 55.8 | 7.5 |
| 1 4 −9 | 1.4014 | 66.69 | 4 | 84.4 | 1.8 | 67.8 | 11.1 |
| 0 4 9 | 1.3965 | 66.95 | 4 | 116.6 | 3.5 | 79.0 | 15.0 |
| 3 3 −5 | 1.3802 | 67.85 | 4 | 80.9 | 1.6 | 38.0 | 3.4 |
| 3 2 3 | 1.3732 | 68.25 | 4 | 74.1 | 1.3 | 39.3 | 3.6 |
| 3 0 −8 | 1.3718 | 68.32 | 2 | 109.1 | 1.5 | 81.7 | 7.8 |
| 1 6 −5 | 1.3685 | 68.51 | 4 | 68.3 | 1.1 | 48.9 | 5.5 |
| 3 1 4 | 1.3607 | 68.96 | 4 | 53.6 | 0.7 | 40.1 | 3.7 |
| 3 1 −8 | 1.3572 | 69.16 | 4 | 92.8 | 2.0 | 48.6 | 5.4 |
| 1 6 4 | 1.3540 | 69.35 | 4 | 87.8 | 1.8 | 46.8 | 5.0 |
| 1 2 10 | 1.3494 | 69.62 | 4 | 58.3 | 0.8 | 47.5 | 5.1 |
| 3 3 2 | 1.3463 | 69.80 | 4 | 51.1 | 0.6 | 43.0 | 4.2 |

## Limits

As a test, six supercells were drawn from the harmonic phonons' own distribution of displacements, with zero-point motion. This is the rms force that the harmonic constants miss in them, as a share of the whole, at the first of 100, 300 and 600 K where it passes 40%. The test's supercell is smaller than the phonons', and has harmonic constants of its own. A large share need not shift an element's mean frequency much.

| T (K) | All atoms of F3-1 | F | K | Ca | Ge |
| --- | --- | --- | --- | --- | --- |
| 600 | 39% | 42% | 65% | 39% | 30% |

Texture, absorption, anomalous scattering and diffuse scattering are left out. Each ordering is periodic, so lines that come only from its order would be weaker, broader or absent in a disordered sample. For K in F3-1 65% of the rms force isn't harmonic at 600 K, so that element's motion is rough from there. No separate long-range electric term is added to the phonons, so the splitting of longitudinal from transverse optical modes is missing at Γ and rough near it.
